# The vibrations of Ru5W3O20

The nominal charges in Ru5W3O20 are Ru +5, W +5 and O -2. These are the harmonic vibrations of its low states, in a learned interatomic potential.

## S1, at 0.0 meV/atom

Harmonic phonons, in a supercell of 56 atoms: the mean frequency is 12.66 THz and the highest 28.87 THz.
This small supercell only interpolates most wave vectors, so imaginary modes in it are weak evidence of instability. They came out at q = (0, 0.5, 0.5), 0.37i THz.
The zero-point energy is 78.5 meV/atom. The vibrational free energy is 57.6 meV/atom at 300 K and -124.3 at 900 K, with entropies of 1.91 and 4.74 k per atom.

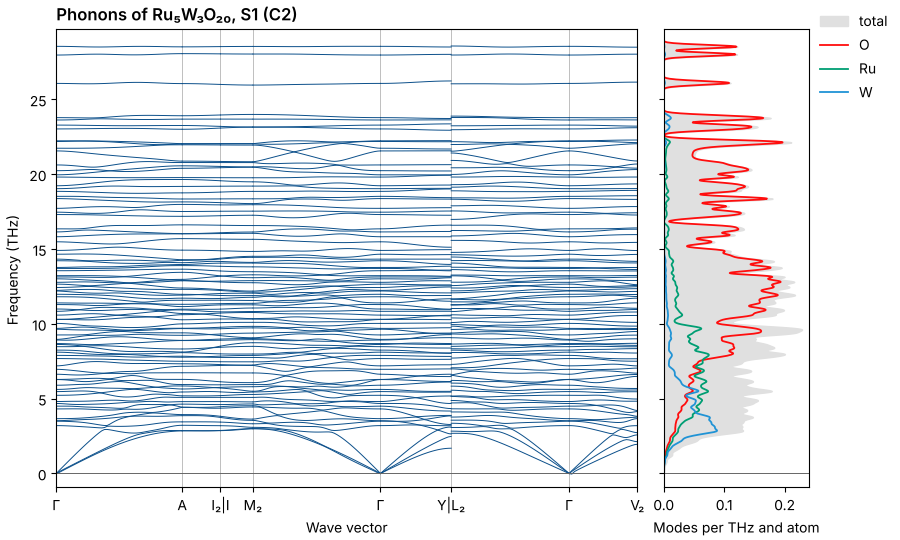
The phonon dispersion of S1, the lowest state, and its density of states by element, from finite displacements in a supercell of 448 atoms in the learned potential, with no splitting of longitudinal and transverse optical modes at Γ. No branch is imaginary by more than 0.1i THz. The search's smaller supercell had given 0.37i THz at q = (0, 0.5, 0.5), which this one doesn't bear out. The top tenth of the frequency range, which ends near 28.6 THz, is 98% O by kinetic energy, and the lowest 15% of the modes are 47% W, 33% Ru and 20% O.

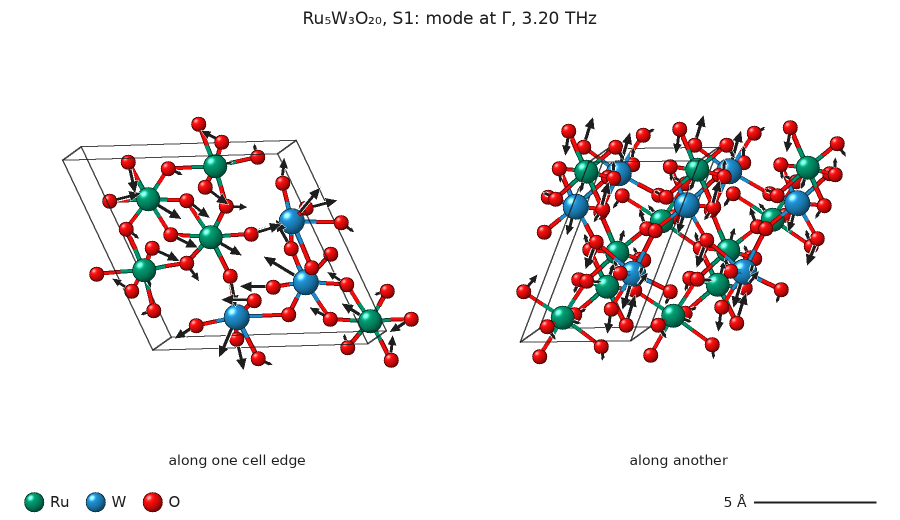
The lowest optical mode at Γ, in S1: 3.20 THz (107 cm⁻¹). By kinetic energy it is 66% W, 22% Ru and 12% O. The arrows give the atoms' displacements, much enlarged and seen along two edges of the cell. Those under 15% of the largest are left out.

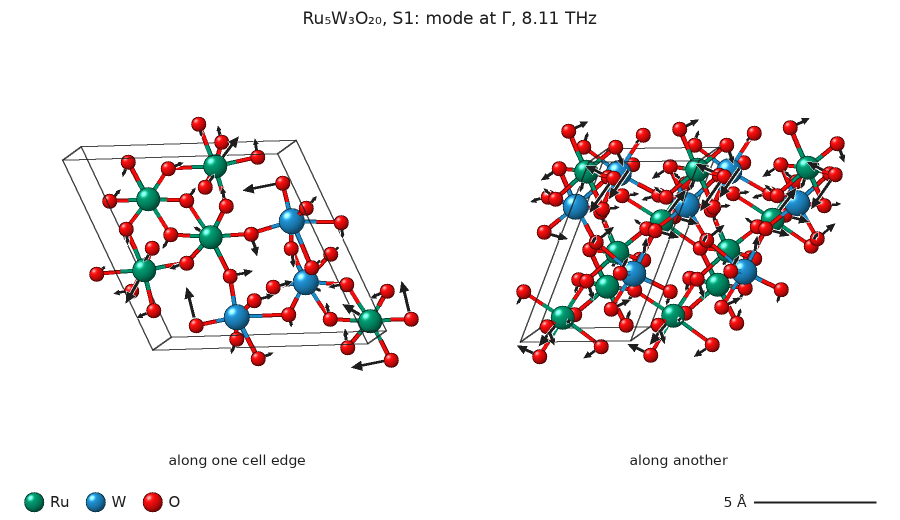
The mode at Γ in which Ru carries most of the motion, in S1: 8.11 THz (270 cm⁻¹). By kinetic energy it is 68% Ru and 28% O. The arrows give the atoms' displacements, much enlarged and seen along two edges of the cell. Those under 15% of the largest are left out.

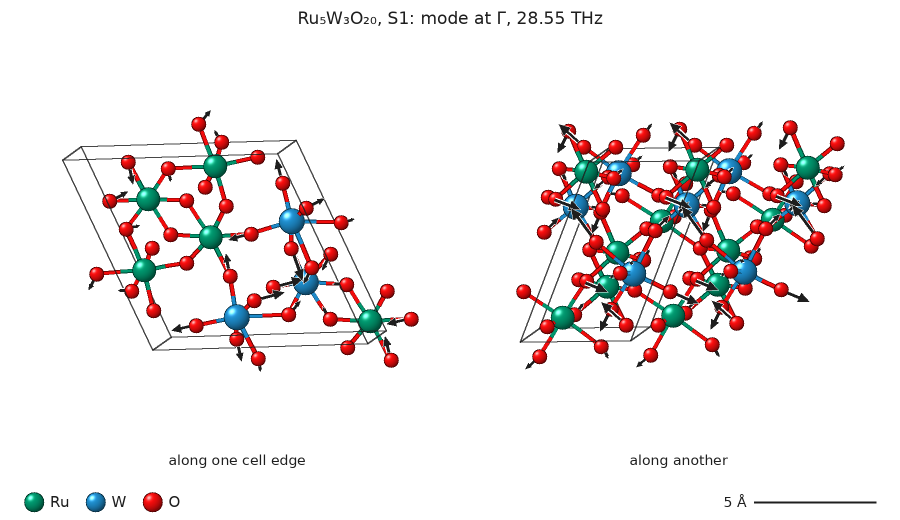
The highest mode at Γ, in S1: 28.55 THz (952 cm⁻¹). By kinetic energy it is 99% O. The arrows give the atoms' displacements, much enlarged and seen along two edges of the cell. Those under 15% of the largest are left out.

## S9, at +3.8 meV/atom

Harmonic phonons, in a supercell of 56 atoms: the mean frequency is 12.48 THz and the highest 28.75 THz.
This small supercell only interpolates most wave vectors, so imaginary modes in it are weak evidence of instability. They came out at q = (0, 0, 0.5), 1.52i THz.
On the mesh, 0.1% of the modes came out below 0.3i THz. Imaginary modes count as real in what follows.
The zero-point energy is 77.5 meV/atom. The vibrational free energy is 55.8 meV/atom at 300 K and -128.8 at 900 K, with entropies of 1.95 and 4.80 k per atom.

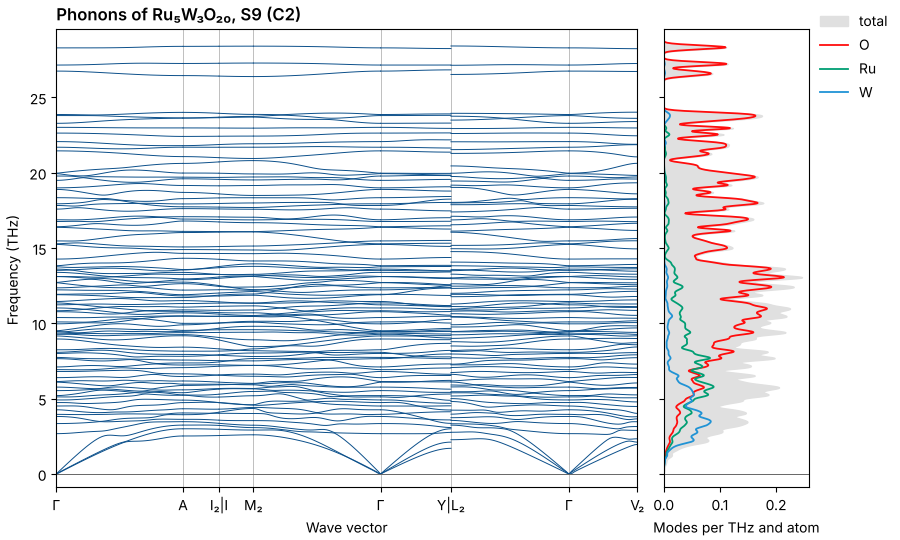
The phonon dispersion of S9, at +3.8 meV/atom, and its density of states by element, from finite displacements in a supercell of 896 atoms in the learned potential, with no splitting of longitudinal and transverse optical modes at Γ. No branch is imaginary. The search's smaller supercell had given 1.52i THz at q = (0, 0, 0.5), which this one doesn't bear out. The top tenth of the frequency range, which ends near 28.4 THz, is 98% O by kinetic energy, and the lowest 15% of the modes are 47% W, 32% Ru and 21% O.
